# Powder patterns and thermal motion: BaSrHgPbO4, polymorph F1

DFT here is VASP in r²SCAN+rVV10.

The nominal charges in BaSrHgPbO4 are Ba +2, Sr +2, Hg +2, Pb +2 and O -2.

The phonons here are calculated in the learned interatomic potential that was used for the structure search.

A powder pattern is how a laboratory would recognise the phase. The lines' places follow from the cell by Bragg's law, λ = 2d sin θ, and their strengths from the structure factor F = Σ f·exp(−2π² g·U·g)·exp(2πi g·r), summed over the atoms. Here g is the reciprocal vector of length 1/d, r an atom's place, U its tensor of mean square displacements, and f its scattering strength. For X-rays f starts at the atomic number and falls with sin θ/λ, and for neutrons it's a fixed length, which doesn't grow with the atomic number. Both come from standard tables for neutral, natural atoms. The wavelength is set to λ = 1.5406 Å (copper Kα₁) throughout.

Polymorph F1's values are those of ordering F1-1 (Cm, 8 atoms) alone. It stands for 99% of the weight at 300 K, which is its own and that of any other orderings that weren't calculated and are assigned to it. It is periodic, so disorder among the sites isn't included.

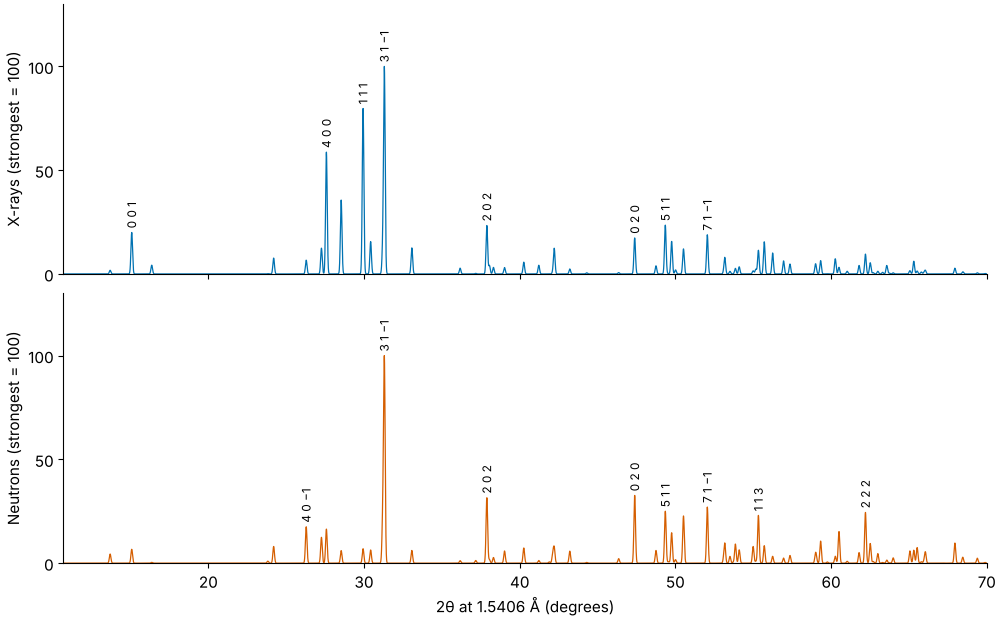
The calculated powder pattern of F1, for X-rays (top) and neutrons (bottom). Lines are given a full width of 0.12°, and some strong peaks are labelled, in the conventional cell of F1, by the reflection that adds the most at their top.

## Polymorph F1

DFT's static cell, in Cm, has a = 13.810, b = 3.810 and c = 6.268 Å, with α = 90.0°, β = 111.0° and γ = 90.0°. The thermal strain comes from the learned potential's phonons in twelve strained cells. To first order it is the elastic compliance times Σ E·γ/V, where E is a mode's energy with its zero-point part, γ its Grüneisen tensor and V the volume. At 300 K that gives 0.21%, 0.62% and 0.28% along a, b and c. The cell then has a = 13.839, b = 3.834 and c = 6.286 Å, with α = 90.0°, β = 110.9° and γ = 90.0°, which is 1.2% larger in volume. The fractional coordinates are left as DFT's.

### Thermal motion

An atom of mass m has U = Σ E·e·e*/(m·ω²), averaged over the mesh's wave vectors and summed over the branches, where E is a mode's energy with its zero-point part and e the atom's part of its eigenvector. These come from the learned potential's harmonic phonons, on a mesh of 18×12×10. A finite mesh misses a little of the longest waves' motion. At 300 K the distinct sites have the following, in Å², with B = 8π²U for the mean.

| Element and Wyckoff letter | x | y | z | Least U | Middle | Greatest | Mean U | B |
| --- | --- | --- | --- | --- | --- | --- | --- | --- |
| O a | 0.0518 | 0.5000 | 0.3783 | 0.0081 | 0.0123 | 0.0145 | 0.0116 | 0.92 |
| O a | 0.2064 | 0.5000 | 0.0498 | 0.0087 | 0.0130 | 0.0131 | 0.0116 | 0.92 |
| O a | 0.4550 | 0.5000 | 0.9294 | 0.0069 | 0.0109 | 0.0155 | 0.0111 | 0.88 |
| O a | 0.2885 | 0.0000 | 0.5844 | 0.0080 | 0.0122 | 0.0246 | 0.0150 | 1.18 |
| Sr a | 0.1267 | 0.0000 | 0.2264 | 0.0069 | 0.0084 | 0.0095 | 0.0083 | 0.65 |
| Ba a | 0.3620 | 0.0000 | 0.0512 | 0.0082 | 0.0086 | 0.0115 | 0.0094 | 0.74 |
| Hg a | 0.1267 | 0.5000 | 0.7134 | 0.0072 | 0.0126 | 0.0130 | 0.0109 | 0.86 |
| Pb a | 0.3823 | 0.5000 | 0.5670 | 0.0075 | 0.0108 | 0.0125 | 0.0103 | 0.81 |

| T (K) | Mean U of O | Mean U of Sr | Mean U of Ba | Mean U of Hg | Mean U of Pb |
| --- | --- | --- | --- | --- | --- |
| 0 | 0.0040 | 0.0016 | 0.0014 | 0.0013 | 0.0012 |
| 100 | 0.0057 | 0.0031 | 0.0034 | 0.0038 | 0.0036 |
| 200 | 0.0088 | 0.0056 | 0.0064 | 0.0074 | 0.0069 |
| 300 | 0.0123 | 0.0083 | 0.0094 | 0.0109 | 0.0103 |
| 400 | 0.0160 | 0.0109 | 0.0125 | 0.0146 | 0.0137 |
| 600 | 0.0235 | 0.0163 | 0.0187 | 0.0218 | 0.0205 |
| 900 | 0.0349 | 0.0244 | 0.0280 | 0.0327 | 0.0307 |

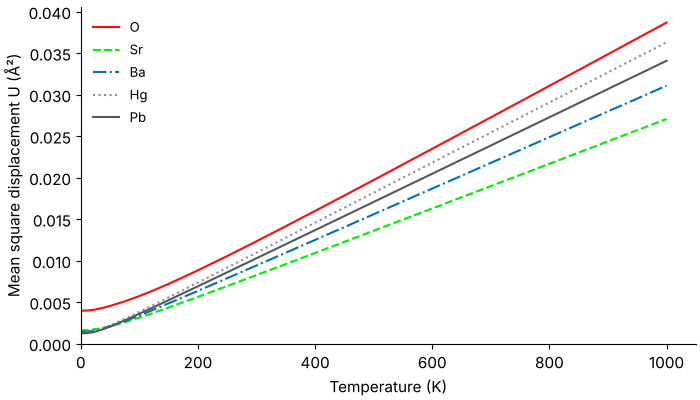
The harmonic mean square displacement along one direction in F1, averaged over directions and over each element's atoms. What remains at 0 K is zero-point motion.

### The strongest X-ray line, worked through

For 3 1 −1, d = 2.8552 Å, so 2θ = 31.30° and sin θ/λ = 0.1751 per Å. Each element's sum is over its atoms in the calculated cell of 8, and holds their phases and thermal factors.

| Element | f (electrons) | Sum, real part | Imaginary part |
| --- | --- | --- | --- |
| O | 6.05 | 1.419 | 1.922 |
| Sr | 31.07 | 0.557 | 0.805 |
| Ba | 46.21 | 0.955 | 0.213 |
| Hg | 70.12 | 0.485 | 0.840 |
| Pb | 71.54 | 0.853 | 0.468 |

Adding f times each sum gives |F| = 215.6 electrons. The line's strength is |F|² times the number of equivalent reflections, 4, times the Lorentz and polarisation factor (1 + cos²2θ)/(sin²θ·cos θ) = 24.7. Neutrons have the same form without the factor 1 + cos²2θ.

### Lines

From 2θ = 3.1° to 70°, 64 distinct reflections reach 1% of the strongest for X-rays or for neutrons. Reflections that overlap are listed apart.

| h k l | d (Å) | 2θ (°) | Equivalents | X-ray F (electrons) | X-ray strength (strongest = 100) | Neutron F (fm) | Neutron strength (strongest = 100) |
| --- | --- | --- | --- | --- | --- | --- | --- |
| 2 0 0 | 6.4631 | 13.69 | 2 | 17.3 | 1.8 | 6.1 | 4.5 |
| 0 0 1 | 5.8715 | 15.08 | 2 | 64.2 | 20.3 | 8.3 | 6.9 |
| 2 0 −1 | 5.4132 | 16.36 | 2 | 32.1 | 4.3 | 2.1 | 0.4 |
| 1 1 0 | 3.6758 | 24.19 | 4 | 45.8 | 7.8 | 10.2 | 8.3 |
| 4 0 −1 | 3.3879 | 26.28 | 2 | 65.8 | 6.8 | 23.1 | 18.1 |
| 1 1 −1 | 3.2685 | 27.26 | 4 | 66.1 | 12.6 | 14.3 | 12.8 |
| 4 0 0 | 3.2316 | 27.58 | 2 | 205.8 | 59.7 | 23.4 | 16.9 |
| 2 0 −2 | 3.1261 | 28.53 | 2 | 166.1 | 36.2 | 14.7 | 6.2 |
| 1 1 1 | 2.9824 | 29.94 | 4 | 185.1 | 81.1 | 11.7 | 7.2 |
| 0 0 2 | 2.9358 | 30.42 | 2 | 117.8 | 15.9 | 16.0 | 6.5 |
| 3 1 0 | 2.8643 | 31.20 | 4 | 75.4 | 12.3 | 21.0 | 21.5 |
| 3 1 −1 | 2.8552 | 31.30 | 4 | 215.6 | 100.0 | 45.3 | 100.0 |
| 4 0 −2 | 2.7066 | 33.07 | 2 | 115.7 | 12.8 | 17.0 | 6.3 |
| 4 0 1 | 2.4814 | 36.17 | 2 | 60.1 | 2.8 | 8.1 | 1.2 |
| 1 1 −2 | 2.4167 | 37.17 | 4 | 13.8 | 0.3 | 6.1 | 1.3 |
| 2 0 2 | 2.3729 | 37.89 | 2 | 182.9 | 23.7 | 43.6 | 32.5 |
| 3 1 1 | 2.3628 | 38.05 | 4 | 54.2 | 4.1 | 7.1 | 1.7 |
| 3 1 −2 | 2.3475 | 38.31 | 4 | 48.1 | 3.2 | 9.1 | 2.8 |
| 6 0 −1 | 2.3063 | 39.02 | 2 | 68.6 | 3.1 | 19.3 | 6.1 |
| 5 1 −1 | 2.2383 | 40.26 | 4 | 68.3 | 5.8 | 15.7 | 7.5 |
| 1 1 2 | 2.1881 | 41.22 | 4 | 60.3 | 4.3 | 6.7 | 1.3 |
| 5 1 0 | 2.1435 | 42.12 | 4 | 27.0 | 0.8 | 13.1 | 4.8 |
| 6 0 −2 | 2.1390 | 42.22 | 2 | 149.5 | 12.5 | 22.8 | 7.4 |
| 2 0 −3 | 2.0918 | 43.22 | 2 | 67.8 | 2.4 | 21.0 | 6.0 |
| 0 0 3 | 1.9572 | 46.35 | 2 | 38.1 | 0.7 | 13.7 | 2.2 |
| 0 2 0 | 1.9171 | 47.38 | 2 | 202.7 | 17.7 | 54.0 | 33.7 |
| 4 0 2 | 1.8664 | 48.75 | 2 | 99.3 | 4.0 | 24.0 | 6.3 |
| 5 1 1 | 1.8452 | 49.35 | 4 | 174.0 | 23.7 | 34.3 | 25.4 |
| 3 1 −3 | 1.8311 | 49.76 | 4 | 144.0 | 15.9 | 26.7 | 15.1 |
| 0 2 1 | 1.8224 | 50.01 | 4 | 50.7 | 2.0 | 7.6 | 1.2 |
| 1 1 −3 | 1.8053 | 50.52 | 4 | 121.6 | 11.0 | 32.6 | 22.1 |
| 6 0 −3 | 1.8044 | 50.54 | 2 | 55.2 | 1.1 | 12.1 | 1.5 |
| 7 1 −1 | 1.7557 | 52.05 | 4 | 166.3 | 19.2 | 37.6 | 27.9 |
| 8 0 −1 | 1.7232 | 53.10 | 2 | 49.8 | 0.8 | 14.5 | 2.0 |
| 5 1 −3 | 1.7212 | 53.17 | 4 | 108.6 | 7.8 | 21.9 | 9.2 |
| 2 0 3 | 1.7113 | 53.50 | 2 | 62.7 | 1.3 | 18.9 | 3.3 |
| 7 1 −2 | 1.7011 | 53.85 | 4 | 65.3 | 2.7 | 22.6 | 9.5 |
| 8 0 −2 | 1.6939 | 54.10 | 2 | 104.9 | 3.5 | 26.7 | 6.6 |
| 4 2 −1 | 1.6685 | 54.99 | 4 | 49.8 | 1.5 | 21.4 | 8.3 |
| 7 1 0 | 1.6637 | 55.16 | 4 | 61.6 | 2.3 | 6.9 | 0.9 |
| 1 1 3 | 1.6591 | 55.33 | 4 | 138.6 | 11.6 | 36.5 | 23.7 |
| 4 2 0 | 1.6488 | 55.71 | 4 | 162.8 | 15.8 | 22.2 | 8.7 |
| 2 2 −2 | 1.6342 | 56.24 | 4 | 132.8 | 10.3 | 14.0 | 3.4 |
| 8 0 0 | 1.6158 | 56.94 | 2 | 150.4 | 6.4 | 17.2 | 2.5 |
| 0 2 2 | 1.6051 | 57.36 | 4 | 93.4 | 4.9 | 15.1 | 3.8 |
| 4 2 −2 | 1.5644 | 59.00 | 4 | 92.8 | 4.5 | 16.0 | 4.2 |
| 4 0 −4 | 1.5631 | 59.05 | 2 | 57.7 | 0.9 | 15.6 | 2.0 |
| 2 0 −4 | 1.5565 | 59.33 | 2 | 159.2 | 6.5 | 37.0 | 10.9 |
| 7 1 −3 | 1.5344 | 60.27 | 4 | 122.2 | 7.4 | 14.8 | 3.4 |
| 5 1 2 | 1.5289 | 60.50 | 4 | 81.2 | 3.3 | 31.8 | 15.7 |
| 4 2 1 | 1.5171 | 61.03 | 4 | 51.9 | 1.3 | 7.7 | 0.9 |
| 6 0 2 | 1.5001 | 61.80 | 2 | 133.0 | 4.2 | 26.4 | 5.3 |
| 2 2 2 | 1.4912 | 62.20 | 4 | 144.6 | 9.7 | 41.1 | 25.2 |
| 6 0 −4 | 1.4846 | 62.51 | 2 | 154.7 | 5.5 | 36.3 | 9.8 |
| 6 2 −1 | 1.4743 | 63.00 | 4 | 53.8 | 1.3 | 18.0 | 4.8 |
| 3 1 3 | 1.4623 | 63.57 | 4 | 96.8 | 4.1 | 10.2 | 1.5 |
| 3 1 −4 | 1.4539 | 63.99 | 4 | 35.3 | 0.5 | 13.6 | 2.6 |
| 8 0 1 | 1.4325 | 65.06 | 2 | 86.9 | 1.6 | 28.2 | 5.6 |
| 6 2 −2 | 1.4276 | 65.31 | 4 | 122.3 | 6.2 | 21.5 | 6.5 |
| 5 1 −4 | 1.4234 | 65.53 | 4 | 58.6 | 1.4 | 23.7 | 7.7 |
| 2 2 −3 | 1.4133 | 66.05 | 4 | 54.2 | 1.2 | 19.5 | 5.2 |
| 10 0 −2 | 1.3784 | 67.95 | 2 | 121.2 | 2.8 | 39.0 | 10.0 |
| 0 2 3 | 1.3695 | 68.45 | 4 | 30.0 | 0.3 | 12.8 | 2.1 |
| 8 0 −4 | 1.3533 | 69.39 | 2 | 55.2 | 0.6 | 19.6 | 2.5 |

## Limits

Texture, absorption, anomalous scattering and diffuse scattering are left out. Each ordering is periodic, so lines that come only from its order would be weaker, broader or absent in a disordered sample. Neutrons are strongly absorbed by natural Hg, and that absorption is left out. With the force constants interpolated between the supercell's own wave vectors, F1 has imaginary modes down to 0.46i THz, which are left out of any sum that meets them. At q = (0, 0, 1/8) in the conventional cell's reciprocal axes, interpolation gives 0.46i THz, and a supercell that holds that wave vector gives 0.36 THz. So that mode is an artefact of the interpolation. False softness tends to overstate the atoms' thermal motion, and makes other values that hang on the lowest modes less sure. No separate long-range electric term is added to the phonons, so the splitting of longitudinal from transverse optical modes is missing at Γ and rough near it.
